# Inelastic neutron scattering: Ca3Cr2Ga2O3F18, polymorph F1

The nominal charges in Ca3Cr2Ga2O3F18 are Ca +2, Cr +6, Ga +3, O -2 and F -1.

The phonons here are calculated in the learned interatomic potential that was used for the structure search.

A neutron that creates a phonon loses that phonon's energy, so the scattering at each momentum transfer Q maps the spectrum. For one mode of angular frequency ω and eigenvector e, the strength is |Σ b·exp(−Q·U·Q/2)·(Q·e)/√m|²·(n + 1)·ħ/(2ω). Σ runs over the primitive cell's N atoms, b is the natural element's coherent scattering length in pymatgen's table, U the atom's mean square displacement, m its mass and n the mode's occupation. The dynamical matrix is taken at Q with the atoms' positions in its phases, so e already holds the phase factor through which the atoms interfere. S(Q, E) is the sum of the strengths in an energy bin, averaged over the directions of Q, and divided by N and by the bin's width. Modes under 0.1 THz are left out.

Polymorph F1 is an ensemble of orderings. This covers ordering F1-1 (P1, 56 atoms), ordering F1-2 (P1, 56 atoms) and ordering F1-5 (P1, 56 atoms), which stand for 85%, 9% and 6% of its weight at 300 K, each for itself and for any uncalculated orderings that are assigned to it.

## Ordering F1-1

The phonons are the learned potential's, from a supercell of 3220 atoms. In each of 40 shells of Q, 0.25 1/Å thick, 100 vectors were drawn at random. The table gives S(Q, E) in thousandths of fm² per meV and atom, averaged over ranges of Q in 1/Å. Empty rows are skipped. Below the optical modes the scattering comes from few of the vectors, and is the least sure. Warming fills the low modes, but its thermal factor also weakens every one-phonon line, so the warm spectrum can lie under the cold one at high energies.

| Energy (meV) | 20 K, Q 0 to 2 | 20 K, Q 2 to 4 | 20 K, Q 4 to 6 | 20 K, Q 6 to 8 | 20 K, Q 8 to 10 | 300 K, Q 2 to 10 |
| --- | --- | --- | --- | --- | --- | --- |
| 0.0 to 2.6 | 1.2 | 9.7 | 20.7 | 32.5 | 62.3 | 143.7 |
| 2.6 to 5.2 | 9.8 | 69.0 | 186.1 | 269.3 | 292.4 | 345.3 |
| 5.2 to 7.8 | 7.0 | 51.4 | 130.1 | 211.6 | 272.7 | 279.0 |
| 7.8 to 10.4 | 6.5 | 48.1 | 115.2 | 189.3 | 229.0 | 169.9 |
| 10.4 to 13.1 | 3.4 | 39.0 | 91.0 | 153.1 | 198.1 | 141.8 |
| 13.1 to 15.7 | 2.7 | 34.3 | 85.4 | 140.8 | 182.6 | 116.2 |
| 15.7 to 18.3 | 1.5 | 22.3 | 54.5 | 93.4 | 124.6 | 78.4 |
| 18.3 to 20.9 | 2.1 | 26.4 | 63.4 | 111.2 | 149.9 | 84.8 |
| 20.9 to 23.5 | 2.5 | 25.5 | 59.9 | 106.3 | 143.6 | 75.7 |
| 23.5 to 26.1 | 2.0 | 18.9 | 47.7 | 81.5 | 114.8 | 55.7 |
| 26.1 to 28.7 | 1.7 | 15.2 | 35.9 | 63.4 | 90.8 | 42.0 |
| 28.7 to 31.3 | 1.5 | 11.5 | 28.4 | 49.5 | 73.1 | 30.9 |
| 31.3 to 34.0 | 1.9 | 13.3 | 33.0 | 57.7 | 85.8 | 33.8 |
| 34.0 to 36.6 | 1.8 | 10.8 | 28.0 | 49.3 | 71.9 | 28.2 |
| 36.6 to 39.2 | 1.8 | 9.6 | 25.3 | 46.2 | 62.2 | 24.1 |
| 39.2 to 41.8 | 1.7 | 8.4 | 21.4 | 40.9 | 57.0 | 22.2 |
| 41.8 to 44.4 | 2.2 | 10.3 | 28.3 | 52.4 | 70.7 | 26.8 |
| 44.4 to 47.0 | 2.0 | 10.0 | 27.2 | 49.3 | 70.4 | 25.2 |
| 47.0 to 49.6 | 1.9 | 8.0 | 22.0 | 39.5 | 56.4 | 20.9 |
| 49.6 to 52.2 | 0.6 | 4.0 | 10.2 | 16.6 | 26.8 | 10.0 |
| 52.2 to 54.9 | 0.2 | 2.3 | 6.3 | 11.2 | 16.1 | 6.2 |
| 54.9 to 57.5 | 0.3 | 1.8 | 4.7 | 9.0 | 13.4 | 4.9 |
| 57.5 to 60.1 | 0.4 | 2.7 | 7.3 | 11.4 | 18.6 | 6.5 |
| 60.1 to 62.7 | 0.7 | 3.6 | 9.6 | 15.6 | 24.2 | 8.6 |
| 62.7 to 65.3 | 0.7 | 4.3 | 11.1 | 19.6 | 30.9 | 10.2 |
| 65.3 to 67.9 | 0.4 | 1.9 | 5.3 | 8.1 | 13.2 | 4.5 |
| 67.9 to 70.5 | 0.3 | 1.8 | 4.4 | 7.7 | 12.3 | 4.2 |
| 70.5 to 73.1 | 0.8 | 3.2 | 8.3 | 14.8 | 23.8 | 7.7 |
| 73.1 to 75.8 | 1.0 | 3.5 | 9.6 | 16.3 | 27.2 | 8.2 |
| 75.8 to 78.4 | 0.3 | 1.2 | 3.2 | 5.5 | 10.0 | 2.9 |
| 78.4 to 81.0 | 0.5 | 1.4 | 3.7 | 6.6 | 10.7 | 3.4 |
| 81.0 to 83.6 | 0.3 | 1.1 | 2.7 | 4.6 | 7.6 | 1.9 |
| 83.6 to 86.2 | 0.1 | 0.5 | 1.1 | 2.0 | 2.8 | 0.8 |
| 86.2 to 88.8 | 0.2 | 1.0 | 2.3 | 3.8 | 6.3 | 1.7 |
| 88.8 to 91.4 | 0.0 | 0.0 | 0.0 | 0.0 | 0.0 | 0.0 |
| 133.2 to 135.8 | 0.1 | 1.1 | 2.3 | 4.8 | 5.5 | 1.3 |
| 195.9 to 198.5 | 0.1 | 1.4 | 1.7 | 1.7 | 2.9 | 0.2 |

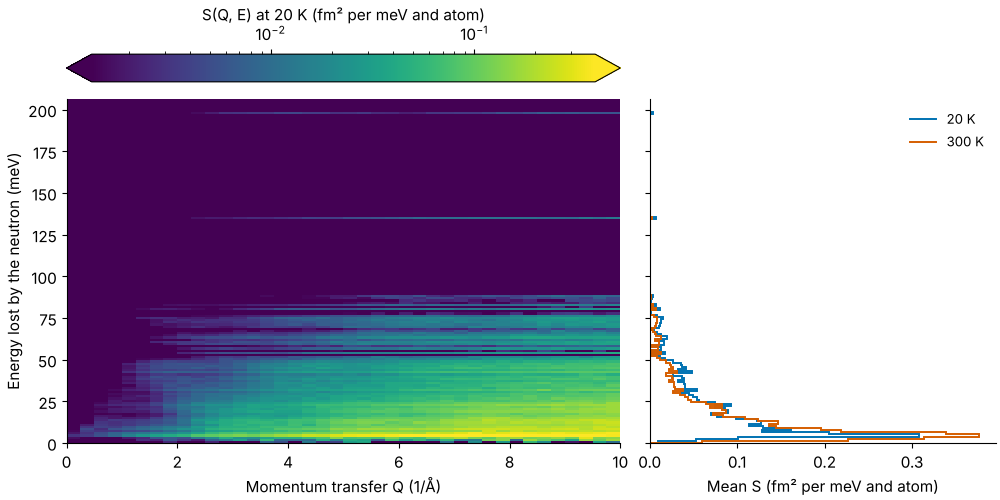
The coherent one-phonon scattering by a powder of ordering F1-1 at 20 K (left, on a logarithmic scale), and its mean over Q from 2 to 10 1/Å at two temperatures (right). The speckle comes from sampling 100 vectors in each shell of Q.

These are the peaks of the mean spectrum at 20 K. A peak is a bin, 1.31 meV wide, that stands over three combined standard errors above the dip between it and any higher one. The search starts after the first bin that lies wholly above 0.1 THz, and at most the ten highest are listed.

| Energy (meV) | THz | S (fm² per meV and atom) | Standard error of S over ten batches of directions |
| --- | --- | --- | --- |
| 4.6 | 1.11 | 0.3076 | ±0.0060 |
| 8.5 | 2.05 | 0.1612 | ±0.0018 |
| 12.4 | 3.00 | 0.1273 | ±0.0024 |
| 18.9 | 4.58 | 0.0890 | ±0.0013 |
| 22.9 | 5.53 | 0.0930 | ±0.0017 |
| 32.0 | 7.74 | 0.0543 | ±0.0009 |
| 38.5 | 9.32 | 0.0397 | ±0.0007 |
| 42.4 | 10.26 | 0.0485 | ±0.0007 |
| 45.1 | 10.90 | 0.0415 | ±0.0005 |
| 63.3 | 15.32 | 0.0203 | ±0.0002 |

## Ordering F1-2

The phonons are the learned potential's, from a supercell of 2688 atoms. In each of 40 shells of Q, 0.25 1/Å thick, 100 vectors were drawn at random. The table gives S(Q, E) in thousandths of fm² per meV and atom, averaged over ranges of Q in 1/Å. Empty rows are skipped. Below the optical modes the scattering comes from few of the vectors, and is the least sure. Warming fills the low modes, but its thermal factor also weakens every one-phonon line, so the warm spectrum can lie under the cold one at high energies.

| Energy (meV) | 20 K, Q 0 to 2 | 20 K, Q 2 to 4 | 20 K, Q 4 to 6 | 20 K, Q 6 to 8 | 20 K, Q 8 to 10 | 300 K, Q 2 to 10 |
| --- | --- | --- | --- | --- | --- | --- |
| 0.0 to 2.6 | 1.1 | 11.0 | 23.3 | 69.0 | 75.9 | 236.5 |
| 2.6 to 5.2 | 9.6 | 68.2 | 179.1 | 258.7 | 283.0 | 325.5 |
| 5.2 to 7.8 | 7.4 | 51.3 | 136.8 | 216.9 | 275.5 | 280.4 |
| 7.8 to 10.4 | 6.5 | 48.8 | 115.8 | 190.6 | 227.6 | 169.9 |
| 10.4 to 13.1 | 3.5 | 40.8 | 94.9 | 160.9 | 209.6 | 144.4 |
| 13.1 to 15.7 | 2.6 | 32.3 | 80.5 | 134.6 | 176.5 | 115.6 |
| 15.7 to 18.3 | 1.5 | 22.2 | 53.6 | 94.0 | 123.8 | 77.8 |
| 18.3 to 20.9 | 2.1 | 25.9 | 62.8 | 107.7 | 148.6 | 82.8 |
| 20.9 to 23.5 | 2.5 | 25.9 | 61.5 | 109.1 | 145.9 | 77.1 |
| 23.5 to 26.1 | 1.9 | 18.8 | 45.9 | 78.2 | 111.1 | 53.9 |
| 26.1 to 28.7 | 1.7 | 14.8 | 35.4 | 63.4 | 92.0 | 41.8 |
| 28.7 to 31.3 | 1.4 | 11.1 | 28.0 | 47.5 | 70.7 | 29.6 |
| 31.3 to 34.0 | 1.9 | 13.5 | 33.2 | 59.1 | 86.5 | 34.0 |
| 34.0 to 36.6 | 1.7 | 10.5 | 27.3 | 47.4 | 67.5 | 27.0 |
| 36.6 to 39.2 | 1.8 | 10.0 | 25.8 | 47.2 | 63.8 | 24.8 |
| 39.2 to 41.8 | 2.0 | 9.4 | 24.5 | 46.9 | 66.0 | 25.4 |
| 41.8 to 44.4 | 2.2 | 10.3 | 27.9 | 51.8 | 72.3 | 26.5 |
| 44.4 to 47.0 | 2.0 | 9.5 | 25.8 | 47.1 | 67.7 | 23.9 |
| 47.0 to 49.6 | 1.5 | 6.9 | 19.5 | 34.0 | 48.1 | 17.8 |
| 49.6 to 52.2 | 0.6 | 4.0 | 10.6 | 18.5 | 27.7 | 10.6 |
| 52.2 to 54.8 | 0.2 | 1.7 | 4.8 | 8.7 | 12.4 | 4.8 |
| 54.8 to 57.5 | 0.4 | 2.8 | 7.8 | 13.3 | 19.8 | 7.5 |
| 57.5 to 60.1 | 0.5 | 3.6 | 9.2 | 14.7 | 23.0 | 8.3 |
| 60.1 to 62.7 | 0.6 | 3.4 | 9.0 | 15.2 | 23.5 | 8.1 |
| 62.7 to 65.3 | 0.8 | 4.4 | 11.8 | 19.6 | 31.2 | 10.3 |
| 65.3 to 67.9 | 0.3 | 1.6 | 4.2 | 7.0 | 11.4 | 3.8 |
| 67.9 to 70.5 | 0.4 | 1.8 | 4.5 | 7.9 | 12.9 | 4.2 |
| 70.5 to 73.1 | 0.6 | 2.5 | 6.4 | 11.2 | 18.0 | 5.8 |
| 73.1 to 75.7 | 1.1 | 3.8 | 10.3 | 17.7 | 29.4 | 8.9 |
| 75.7 to 78.4 | 0.4 | 1.6 | 4.1 | 7.4 | 12.6 | 3.8 |
| 78.4 to 81.0 | 0.4 | 1.3 | 3.6 | 6.3 | 9.8 | 3.2 |
| 81.0 to 83.6 | 0.2 | 0.9 | 2.5 | 4.0 | 7.2 | 1.7 |
| 83.6 to 86.2 | 0.1 | 0.6 | 1.4 | 2.5 | 3.7 | 1.0 |
| 86.2 to 88.8 | 0.2 | 1.0 | 2.2 | 3.9 | 6.1 | 1.6 |
| 88.8 to 91.4 | 0.0 | 0.0 | 0.0 | 0.0 | 0.0 | 0.0 |
| 133.2 to 135.8 | 0.1 | 1.1 | 2.3 | 4.8 | 5.5 | 1.3 |
| 195.9 to 198.5 | 0.1 | 1.4 | 1.7 | 1.7 | 3.0 | 0.2 |

These are the peaks of the mean spectrum at 20 K. A peak is a bin, 1.31 meV wide, that stands over three combined standard errors above the dip between it and any higher one. The search starts after the first bin that lies wholly above 0.1 THz, and at most the ten highest are listed.

| Energy (meV) | THz | S (fm² per meV and atom) | Standard error of S over ten batches of directions |
| --- | --- | --- | --- |
| 4.6 | 1.11 | 0.3053 | ±0.0053 |
| 8.5 | 2.05 | 0.1618 | ±0.0020 |
| 12.4 | 3.00 | 0.1384 | ±0.0024 |
| 18.9 | 4.58 | 0.0882 | ±0.0012 |
| 22.9 | 5.53 | 0.0902 | ±0.0012 |
| 32.0 | 7.74 | 0.0523 | ±0.0007 |
| 38.5 | 9.31 | 0.0406 | ±0.0006 |
| 42.4 | 10.26 | 0.0429 | ±0.0007 |
| 63.3 | 15.31 | 0.0174 | ±0.0003 |
| 73.8 | 17.84 | 0.0183 | ±0.0003 |

## Ordering F1-5

The phonons are the learned potential's, from a supercell of 2688 atoms. In each of 40 shells of Q, 0.25 1/Å thick, 100 vectors were drawn at random. The table gives S(Q, E) in thousandths of fm² per meV and atom, averaged over ranges of Q in 1/Å. Empty rows are skipped. Below the optical modes the scattering comes from few of the vectors, and is the least sure. Warming fills the low modes, but its thermal factor also weakens every one-phonon line, so the warm spectrum can lie under the cold one at high energies.

| Energy (meV) | 20 K, Q 0 to 2 | 20 K, Q 2 to 4 | 20 K, Q 4 to 6 | 20 K, Q 6 to 8 | 20 K, Q 8 to 10 | 300 K, Q 2 to 10 |
| --- | --- | --- | --- | --- | --- | --- |
| 0.0 to 2.6 | 1.1 | 10.6 | 17.3 | 34.3 | 63.8 | 141.3 |
| 2.6 to 5.2 | 10.3 | 70.1 | 189.9 | 271.7 | 285.0 | 339.1 |
| 5.2 to 7.8 | 7.0 | 51.7 | 132.3 | 213.7 | 274.2 | 278.9 |
| 7.8 to 10.4 | 6.1 | 46.0 | 109.9 | 181.1 | 220.8 | 168.1 |
| 10.4 to 13.1 | 3.7 | 40.5 | 94.6 | 158.4 | 204.0 | 142.2 |
| 13.1 to 15.7 | 2.7 | 33.5 | 83.4 | 138.6 | 181.0 | 116.5 |
| 15.7 to 18.3 | 1.6 | 22.9 | 55.8 | 96.7 | 125.8 | 80.3 |
| 18.3 to 20.9 | 2.1 | 26.6 | 64.0 | 112.0 | 152.4 | 85.6 |
| 20.9 to 23.5 | 2.4 | 24.8 | 58.4 | 103.3 | 141.0 | 73.9 |
| 23.5 to 26.1 | 2.0 | 19.1 | 47.7 | 81.0 | 115.7 | 55.9 |
| 26.1 to 28.7 | 1.6 | 14.7 | 35.0 | 62.1 | 88.1 | 40.9 |
| 28.7 to 31.3 | 1.5 | 11.9 | 29.2 | 51.2 | 74.5 | 31.6 |
| 31.3 to 34.0 | 1.9 | 12.9 | 32.3 | 55.5 | 82.8 | 32.5 |
| 34.0 to 36.6 | 1.7 | 10.7 | 27.4 | 48.2 | 70.5 | 27.8 |
| 36.6 to 39.2 | 2.0 | 10.9 | 28.5 | 52.2 | 70.8 | 27.8 |
| 39.2 to 41.8 | 1.7 | 8.6 | 22.2 | 41.8 | 58.0 | 22.7 |
| 41.8 to 44.4 | 2.3 | 10.2 | 27.7 | 51.0 | 69.6 | 26.1 |
| 44.4 to 47.0 | 2.0 | 9.6 | 26.3 | 47.8 | 69.0 | 24.5 |
| 47.0 to 49.6 | 1.6 | 7.8 | 21.5 | 38.2 | 54.0 | 20.1 |
| 49.6 to 52.2 | 0.7 | 3.7 | 9.8 | 17.4 | 26.5 | 10.0 |
| 52.2 to 54.9 | 0.1 | 1.1 | 2.9 | 5.3 | 8.1 | 3.0 |
| 54.9 to 57.5 | 0.3 | 2.5 | 6.6 | 11.4 | 17.0 | 6.4 |
| 57.5 to 60.1 | 0.8 | 4.4 | 11.7 | 19.2 | 31.1 | 11.0 |
| 60.1 to 62.7 | 0.5 | 3.1 | 8.4 | 14.5 | 20.7 | 7.2 |
| 62.7 to 65.3 | 0.5 | 3.1 | 8.3 | 13.6 | 21.6 | 7.2 |
| 65.3 to 67.9 | 0.4 | 2.7 | 6.7 | 11.4 | 18.6 | 6.3 |
| 67.9 to 70.5 | 0.4 | 1.8 | 4.6 | 7.5 | 12.6 | 4.2 |
| 70.5 to 73.1 | 0.8 | 3.2 | 8.5 | 15.1 | 24.3 | 7.9 |
| 73.1 to 75.7 | 0.9 | 3.1 | 8.6 | 14.9 | 24.5 | 7.3 |
| 75.7 to 78.4 | 0.3 | 1.4 | 3.5 | 6.1 | 10.6 | 3.1 |
| 78.4 to 81.0 | 0.4 | 1.1 | 3.0 | 5.5 | 8.6 | 2.8 |
| 81.0 to 83.6 | 0.3 | 1.3 | 3.5 | 5.7 | 9.9 | 2.6 |
| 83.6 to 86.2 | 0.1 | 0.5 | 1.0 | 1.7 | 2.4 | 0.7 |
| 86.2 to 88.8 | 0.2 | 1.0 | 2.3 | 4.2 | 6.7 | 1.8 |
| 88.8 to 91.4 | 0.0 | 0.0 | 0.1 | 0.1 | 0.1 | 0.0 |
| 133.2 to 135.8 | 0.1 | 1.1 | 2.3 | 4.8 | 5.5 | 1.3 |
| 195.9 to 198.5 | 0.1 | 1.4 | 1.6 | 1.7 | 2.9 | 0.2 |

These are the peaks of the mean spectrum at 20 K. A peak is a bin, 1.31 meV wide, that stands over three combined standard errors above the dip between it and any higher one. The search starts after the first bin that lies wholly above 0.1 THz, and at most the ten highest are listed.

| Energy (meV) | THz | S (fm² per meV and atom) | Standard error of S over ten batches of directions |
| --- | --- | --- | --- |
| 4.6 | 1.11 | 0.3043 | ±0.0055 |
| 8.5 | 2.05 | 0.1553 | ±0.0022 |
| 18.9 | 4.58 | 0.0905 | ±0.0011 |
| 22.9 | 5.53 | 0.0869 | ±0.0014 |
| 32.0 | 7.74 | 0.0483 | ±0.0008 |
| 35.9 | 8.68 | 0.0427 | ±0.0005 |
| 38.5 | 9.32 | 0.0426 | ±0.0005 |
| 42.4 | 10.26 | 0.0485 | ±0.0006 |
| 45.1 | 10.89 | 0.0421 | ±0.0003 |
| 59.4 | 14.37 | 0.0226 | ±0.0003 |

## Limits

As a test, six supercells were drawn from the harmonic phonons' own distribution of displacements, with zero-point motion. This is the rms force that the harmonic constants miss in them, as a share of the whole, at the first of 100, 300 and 600 K where it passes 40%. The test's supercell is smaller than the phonons', and has harmonic constants of its own. A large share need not shift an element's mean frequency much.

| T (K) | All atoms of ordering F1-1 | O | F | Ca | Cr | Ga |
| --- | --- | --- | --- | --- | --- | --- |
| 100 | 68% | 89% | 20% | 22% | 18% | 23% |

| T (K) | All atoms of ordering F1-2 | O | F | Ca | Cr | Ga |
| --- | --- | --- | --- | --- | --- | --- |
| 100 | 72% | 96% | 19% | 24% | 18% | 21% |

| T (K) | All atoms of ordering F1-5 | O | F | Ca | Cr | Ga |
| --- | --- | --- | --- | --- | --- | --- |
| 100 | 71% | 91% | 20% | 23% | 18% | 21% |

The bars cover the sampling alone. Incoherent scattering, absorption, scattering by several phonons and the modes' widths are left out, as is which Q and E an instrument can reach. In ordering F1-1 68% of the rms force at 100 K isn't harmonic, so its values at that temperature and above are rough. In ordering F1-2 72% of the rms force at 100 K isn't harmonic, so its values at that temperature and above are rough. In ordering F1-5 71% of the rms force at 100 K isn't harmonic, so its values at that temperature and above are rough. No separate long-range electric term is added to the phonons, so the splitting of longitudinal from transverse optical modes is missing at Γ and rough near it. The potential has no spins, and magnetic scattering is left out.
